# The vibrations of CeCr2AgO8

The nominal charges in CeCr2AgO8 are Ce +3, Cr +6, Ag +1 and O -2. These are the harmonic vibrations of its low states, in a learned interatomic potential.

## S1, at 0.0 meV/atom

Harmonic phonons, in a supercell of 72 atoms: the mean frequency is 11.09 THz and the highest 28.88 THz.
At Γ, in THz: 0.00 0.00 0.00 1.30 1.42 1.63 2.11 2.24 2.41 2.58 3.07 3.09 3.16 3.71 3.79 3.94 4.08 4.11 4.19 4.32 4.44 4.70 4.80 4.92 5.06 5.24 5.27 5.54 5.74 5.85 6.05 6.25 6.59 6.67 6.84 7.05 9.91 10.01 10.11 10.31 10.45 10.48 10.71 10.81 10.91 11.12 11.21 11.55 11.61 11.83 11.89 11.98 13.13 13.13 13.37 13.78 24.62 25.05 25.32 25.34 25.39 25.71 25.88 26.25 26.37 26.57 26.90 27.13 27.21 27.51 27.99 28.61
This small supercell only interpolates most wave vectors, so imaginary modes in it are weak evidence of instability. They came out at q = (0, 0, 0.5), 1.51i THz; q = (0, 0.5, 0.5), 1.27i THz; q = (0, 0.5, 0), 0.93i THz.
On the mesh, 0.3% of the modes came out below 0.3i THz. Imaginary modes count as real in what follows.
The zero-point energy is 68.8 meV/atom. The vibrational free energy is 31.6 meV/atom at 300 K and -200.7 at 900 K, with entropies of 2.85 and 5.73 k per atom.

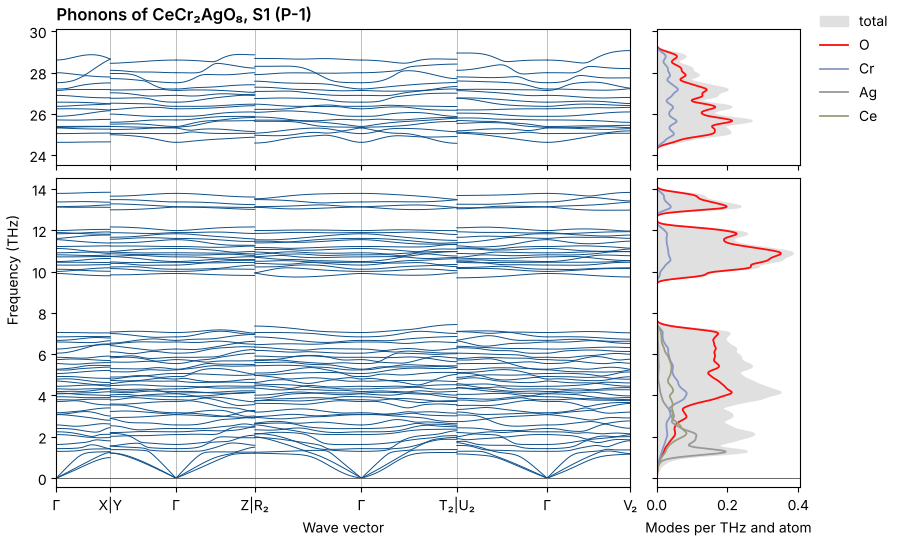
The phonon dispersion of S1, the lowest state, and its density of states by element, from finite displacements in a supercell of 768 atoms in the learned potential, with no splitting of longitudinal and transverse optical modes at Γ (the frequency axis is broken). No branch is imaginary. The search's smaller supercell had given 1.51i THz at q = (0, 0, 0.5), which this one doesn't bear out. The top tenth of the frequency range, which ends near 29.1 THz, is 72% O and 28% Cr by kinetic energy, and the lowest 15% of the modes are 45% Ag, 24% Ce and 20% O.

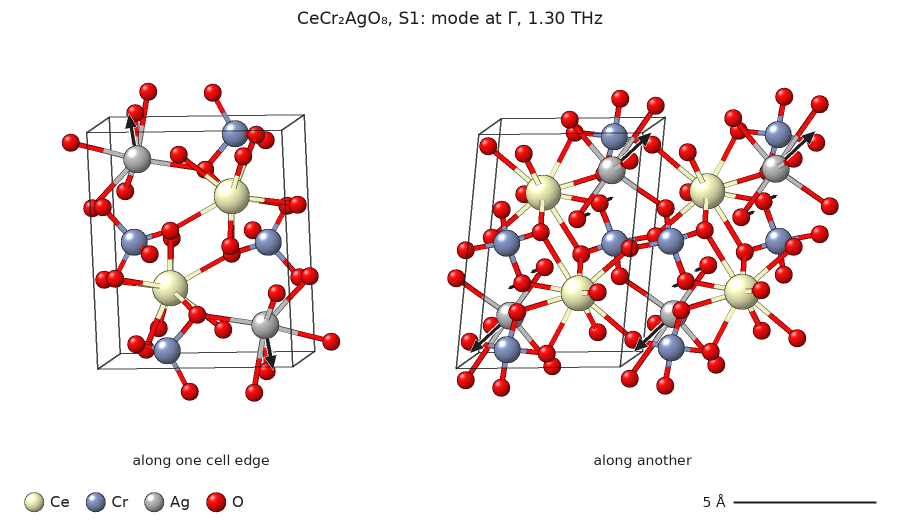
The lowest optical mode at Γ, in S1: 1.30 THz (43 cm⁻¹). By kinetic energy it is 95% Ag. The arrows give the atoms' displacements, much enlarged and seen along two edges of the cell. Those under 15% of the largest are left out.

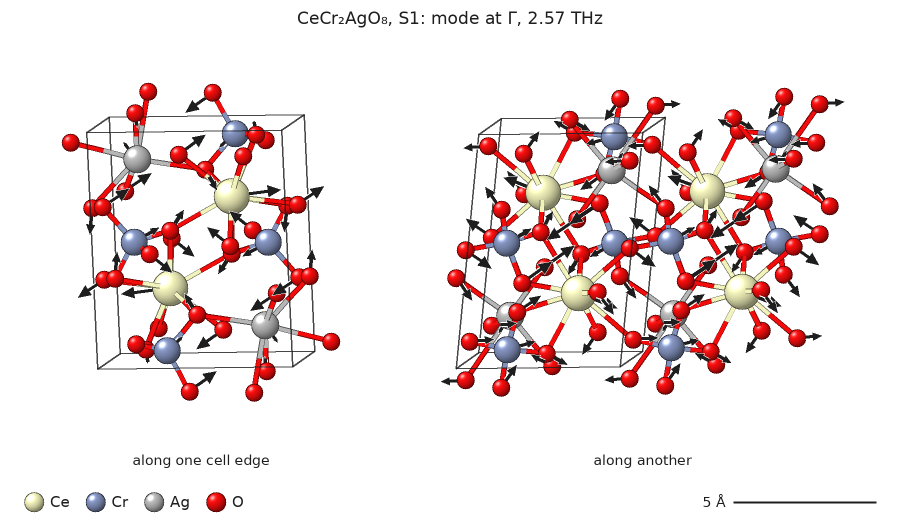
The mode at Γ in which Ce carries most of the motion, in S1: 2.57 THz (86 cm⁻¹). By kinetic energy it is 68% Ce and 19% O. The arrows give the atoms' displacements, much enlarged and seen along two edges of the cell. Those under 15% of the largest are left out.

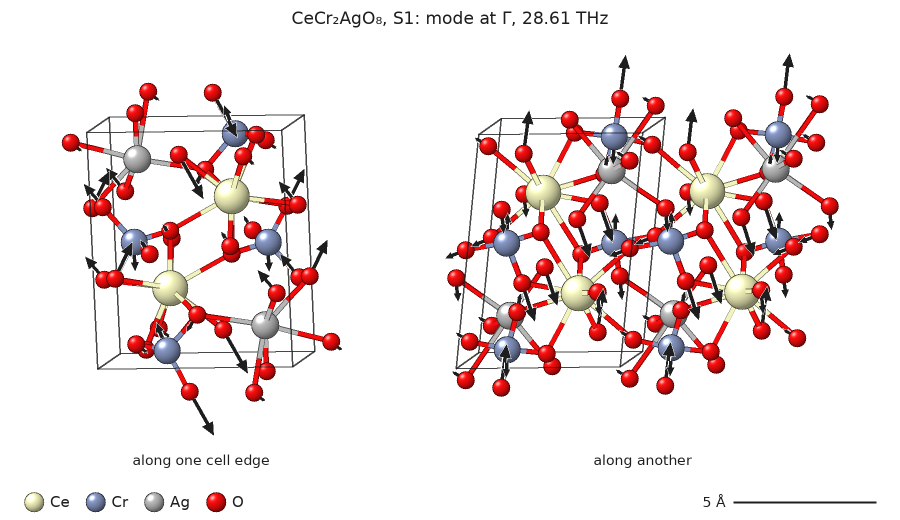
The highest mode at Γ, in S1: 28.61 THz (954 cm⁻¹). By kinetic energy it is 69% O and 31% Cr. The arrows give the atoms' displacements, much enlarged and seen along two edges of the cell. Those under 15% of the largest are left out.

## S2, at +1.0 meV/atom

Harmonic phonons, in a supercell of 72 atoms: the mean frequency is 10.97 THz and the highest 28.80 THz.
At Γ, in THz: 0.00 0.00 0.00 1.76 1.79 1.84 2.01 2.19 2.61 2.65 2.83 2.86 3.01 3.19 3.37 3.63 3.83 4.04 4.05 4.34 4.43 4.64 4.85 5.10 5.30 5.32 5.39 5.54 5.62 6.22 6.65 6.68 6.68 7.14 7.37 7.81 9.89 9.92 10.05 10.19 10.43 10.54 10.95 10.97 11.06 11.38 11.53 11.60 11.87 11.93 12.33 12.38 12.60 12.63 12.81 13.17 22.77 23.00 23.58 23.83 25.12 25.23 25.49 25.57 25.75 26.14 26.25 26.67 27.76 27.87 28.05 28.34
This small supercell only interpolates most wave vectors, so imaginary modes in it are weak evidence of instability. They came out at q = (0, 0, 0.5), 1.67i THz; q = (0, 0.5, 0.5), 1.31i THz; q = (0.5, 0.5, 0), 1.13i THz; q = (0, 0.5, 0), 0.79i THz.
On the mesh, 0.8% of the modes came out below 0.3i THz. Imaginary modes count as real in what follows.
The zero-point energy is 68.1 meV/atom. The vibrational free energy is 30.5 meV/atom at 300 K and -202.8 at 900 K, with entropies of 2.86 and 5.75 k per atom.

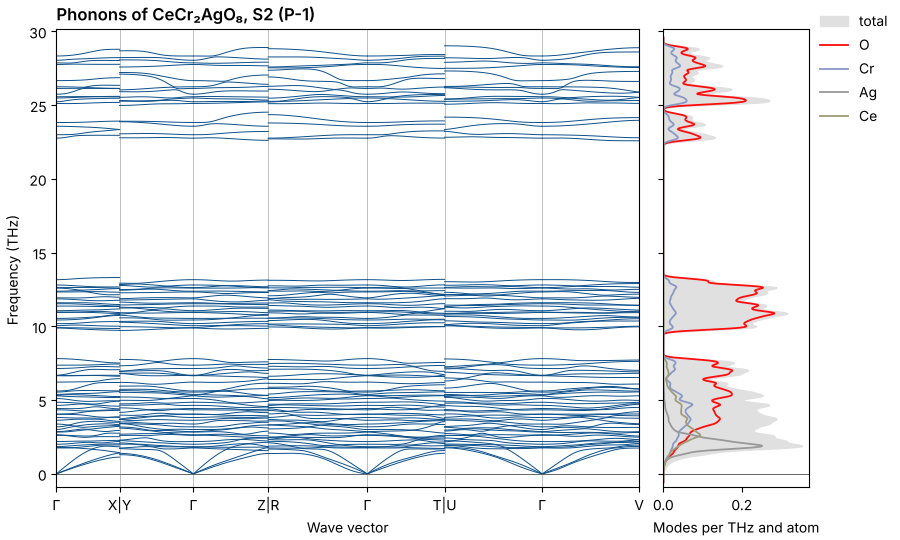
The phonon dispersion of S2, at +1.0 meV/atom, and its density of states by element, from finite displacements in a supercell of 1536 atoms in the learned potential, with no splitting of longitudinal and transverse optical modes at Γ. No branch is imaginary. The search's smaller supercell had given 1.67i THz at q = (0, 0, 0.5), which this one doesn't bear out. The top tenth of the frequency range, which ends near 29.0 THz, is 72% O and 28% Cr by kinetic energy, and the lowest 15% of the modes are 49% Ag, 21% Ce and 18% O.

## S3, at +1.0 meV/atom

Harmonic phonons, in a supercell of 72 atoms: the mean frequency is 10.91 THz and the highest 30.99 THz.
At Γ, in THz: 0.00 0.00 0.00 1.18 1.39 1.85 2.29 2.33 2.40 2.85 3.37 3.47 3.58 3.63 3.80 3.84 4.10 4.23 4.48 4.80 4.90 4.91 4.92 5.34 5.43 5.65 5.76 6.23 6.31 6.49 6.83 7.11 7.24 7.27 8.38 8.86 8.96 9.56 9.56 9.98 10.36 10.70 10.77 11.08 11.20 11.40 11.47 11.48 11.79 11.93 12.19 13.09 13.35 13.96 15.12 15.32 16.88 17.15 18.96 19.03 21.37 21.96 25.37 25.42 25.73 25.85 26.90 26.92 27.50 28.15 30.75 30.97
This small supercell only interpolates most wave vectors, so imaginary modes in it are weak evidence of instability. They came out at q = (0, 0, 0.5), 1.11i THz; q = (0, 0.5, 0.5), 0.77i THz; q = (0, 0.5, 0), 0.49i THz.
On the mesh, 0.5% of the modes came out below 0.3i THz. Imaginary modes count as real in what follows.
The zero-point energy is 67.7 meV/atom. The vibrational free energy is 31.6 meV/atom at 300 K and -198.2 at 900 K, with entropies of 2.79 and 5.69 k per atom.

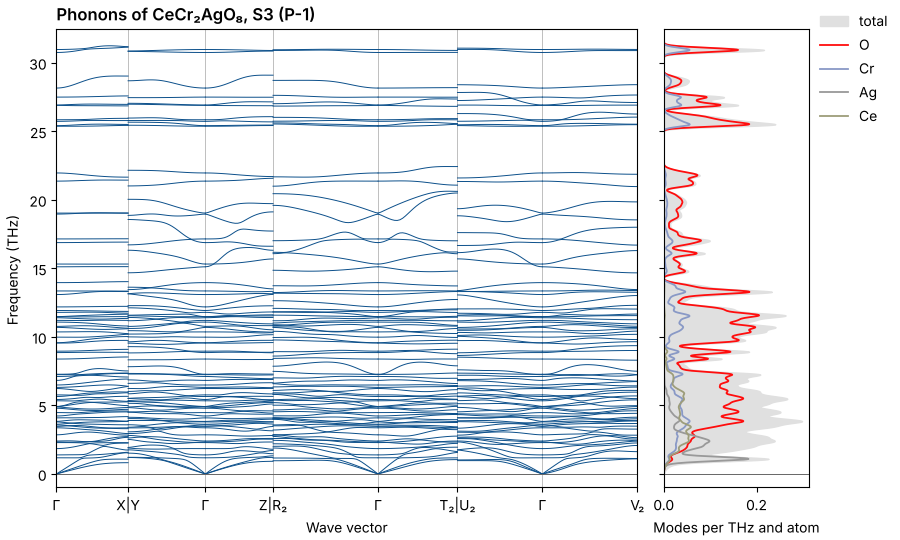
The phonon dispersion of S3, at +1.0 meV/atom, and its density of states by element, from finite displacements in a supercell of 1536 atoms in the learned potential, with no splitting of longitudinal and transverse optical modes at Γ. No branch is imaginary. The search's smaller supercell had given 1.11i THz at q = (0, 0, 0.5), which this one doesn't bear out. The top tenth of the frequency range, which ends near 31.2 THz, is 73% O and 27% Cr by kinetic energy, and the lowest 15% of the modes are 44% Ag, 24% O and 20% Ce.
